# Polymorphs under pressure: LiInAgAuI6, polymorph F1

DFT here is VASP in r²SCAN+rVV10.

The nominal charges in LiInAgAuI6 are Li +1, In +3, Ag +1, Au +1 and I -1.

## The polymorphs of LiInAgAuI6 under pressure

Pressure favours the denser polymorph, since its free energy rises at a rate equal to its volume. All are counted from F1, which has the lowest free energy at 300 K among those calculated in DFT, though it need not have the lowest static energy. To first order, one that lies ΔF above it and differs in volume by ΔV overtakes it at P = −ΔF/ΔV, where one GPa times one Å³ is 6.2415 meV. The static energy ΔE gives a second estimate, without vibrations or the orderings' entropy.

No new runs are needed for this. A static energy is that of the polymorph's lowest state, as it was relaxed for the ranking in r²SCAN+rVV10, with no spin–orbit coupling, and a volume is the mean over its states by their shares at 300 K. The free energies are those of the polymorphs' ranking, which adds the learned potential's harmonic vibrations and the orderings' entropy to DFT's energies. A relaxation settles a volume only roughly, so a ΔV within a chosen 0.5%, here 0.185 Å³/atom, is taken to leave the crossing unresolved.

| polymorph | volume (Å³/atom) | ΔV (Å³/atom) | ΔF at 300 K (meV/atom) | static ΔE (meV/atom) | crossing at 300 K (GPa) | static crossing (GPa) |
| --- | --- | --- | --- | --- | --- | --- |
| F1 | 37.148 | 0.000 | 0.00 | 0.00 | — | — |
| S102 | 37.235 | +0.087 | +1.26 | +3.09 | unresolved | unresolved |
| S97 | 37.222 | +0.074 | +1.69 | +2.05 | unresolved | unresolved |
| F2 | 37.242 | +0.094 | +2.01 | +4.36 | unresolved | unresolved |
| F3 | 37.127 | -0.021 | +2.05 | +3.22 | unresolved | unresolved |
| S79 | 37.307 | +0.159 | +2.59 | +2.72 | unresolved | unresolved |
| S96 | 37.373 | +0.225 | +2.83 | +3.02 | none | none |
| S101 | 37.301 | +0.153 | +6.18 | +6.51 | unresolved | unresolved |
| S134 | 37.273 | +0.125 | +7.43 | +6.95 | unresolved | unresolved |
| S109 | 37.780 | +0.632 | +8.02 | +12.77 | none | none |
| S1174 | 37.604 | +0.456 | +17.55 | +21.08 | none | none |
| S1541 | 37.446 | +0.298 | +18.16 | +19.14 | none | none |

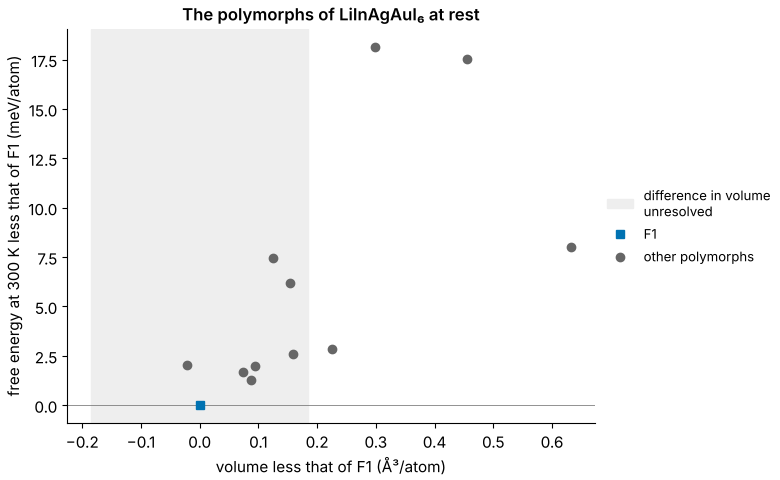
Each polymorph's free energy at 300 K against its static volume, both counted from those of F1. Pressure favours the points to the left.

First order neglects that two polymorphs may compress differently, so it holds only at a pressure that is small beside the bulk modulus. That of F1's main ordering is 12.0 GPa, and the order is followed to a fifth of it, 2.4 GPa. No polymorph that is more than 0.5% denser overtakes F1 at 300 K up to 2.4 GPa. Allowing for a volume that is up to 0.185 Å³/atom smaller than calculated, S102 and F3 might overtake F1 below 2.4 GPa.

### How far to trust it

The thermal terms are the learned potential's and harmonic, which is poor for a polymorph with soft modes, and nothing here measures their error. The volumes are static ones at rest, so thermal expansion is left out. Only polymorphs that were calculated in DFT are compared, so a denser one that is high at rest would be missed, and so would decomposition into other compounds.
